# Thermal conductivity of the lattice: TiBe2Se3O10, polymorph S1

The DFT runs are in VASP (r²SCAN+rVV10).

The nominal charges in TiBe2Se3O10 are Ti +4, Be +2, Se +4 and O -2.

The phonons here are calculated in the learned interatomic potential that was used for the structure search.

Phonons carry heat in two ways. Each mode travels as a particle until it is scattered, which gives κ = Σ c·v·v·τ/V from its heat capacity c, group velocity v and lifetime τ. Where branches lie closer together than their widths, heat also passes between them like a wave. That second part, the coherence, comes from the terms of the Green–Kubo formula that join two different branches at one wave vector, each weighted by a Lorentzian of their difference in frequency with the sum of their widths. It is negligible in simple crystals, but its share grows with temperature, and it can dominate in large or soft cells. Both need the modes' widths, and so the cubic part of the energy.

## Polymorph S1

The structure (16 atoms in the primitive cell) is at rest in the potential, and its harmonic constants come from a supercell of 2880 atoms.

### How anharmonic it is

Six supercells were drawn at each temperature from the harmonic phonons' own distribution of displacements, with zero-point motion and without modes under 0.3 THz. The measure is the rms of the force that the harmonic constants miss, over the rms of the whole force. The test's supercell is smaller than the phonons', and has harmonic constants of its own. Perturbation theory is taken here to be rough where that passes 0.4.

| T (K) | All atoms | Be | O | Ti | Se |
| --- | --- | --- | --- | --- | --- |
| 100 | 0.192 | 0.246 | 0.189 | 0.161 | 0.182 |
| 300 | 0.220 | 0.264 | 0.215 | 0.205 | 0.217 |
| 600 | 0.264 | 0.325 | 0.263 | 0.282 | 0.240 |

### Third-order force constants

Each atom of the primitive cell was moved by ±0.03 Å along each axis, together with each atom within 4.97 Å of it, in a supercell of 128 atoms. That took 22,176 supercells. From the force F on a third atom, Φ = −[F(+,+) − F(+,−) − F(−,+) + F(−,−)]/(4h²), where h is the step. The constants were kept for the 11,788 ordered sets of three atoms, the first in the primitive cell, that all lie within that range of one another. They should not depend on the order of the three, and averaging over the orders changed them by 0.30%. They should also sum to zero over any one atom, since moving the whole crystal costs nothing. The cut-off breaks that rule slightly, and restoring it changed them by 0.89%.

### Widths

A mode decays into two others, or merges with one, at a rate given by the golden rule, and its width is that rate over 2π. The sum runs over a mesh of 420 wave vectors, of which 212 are distinct, with tetrahedra for the conservation of energy. Natural isotopes add a width that doesn't depend on temperature. Widths here are full widths in THz, and a lifetime is τ = 1/(2π × width). These are the optical modes at Γ. The rule fails for a mode that is wider than its frequency, and overstates the isotopes' width in a flat branch. No separate long-range electric term is added to the phonons, so the splitting of longitudinal from transverse optical modes is missing at Γ and rough near it.

| Mode | THz | Width at 100 K | 300 K | 600 K | From isotopes | Lifetime at 300 K (ps) |
| --- | --- | --- | --- | --- | --- | --- |
| 4 | 2.65 | 0.0054 | 0.0238 | 0.0507 | 0.0007 | 6.50 |
| 5 | 3.38 | 0.0073 | 0.0344 | 0.0744 | 0.0011 | 4.48 |
| 6 | 4.10 | 0.0114 | 0.0502 | 0.1081 | 0.0014 | 3.09 |
| 7 | 4.33 | 0.0150 | 0.0748 | 0.1628 | 0.0009 | 2.10 |
| 8 | 4.60 | 0.0097 | 0.0453 | 0.0980 | 0.0015 | 3.40 |
| 9 | 4.72 | 0.0086 | 0.0430 | 0.0972 | 0.0027 | 3.49 |
| 10 | 5.47 | 0.0086 | 0.0343 | 0.0752 | 0.0036 | 4.19 |
| 11 | 6.38 | 0.0236 | 0.1134 | 0.2530 | 0.0009 | 1.39 |
| 12 | 6.66 | 0.0251 | 0.1038 | 0.2263 | 0.0019 | 1.51 |
| 13 | 7.13 | 0.0224 | 0.0916 | 0.1984 | 0.0033 | 1.68 |
| 14 | 7.60 | 0.0272 | 0.0963 | 0.2092 | 0.0014 | 1.63 |
| 15 | 7.88 | 0.0252 | 0.0966 | 0.2095 | 0.0030 | 1.60 |
| 16 | 8.20 | 0.0177 | 0.0682 | 0.1484 | 0.0000 | 2.33 |
| 17 | 8.20 | 0.0281 | 0.1006 | 0.2157 | 0.0000 | 1.58 |
| 18 | 8.98 | 0.0372 | 0.1132 | 0.2362 | 0.0008 | 1.40 |
| 19 | 9.64 | 0.0311 | 0.1096 | 0.2353 | 0.0015 | 1.43 |
| 20 | 10.09 | 0.0461 | 0.1453 | 0.3065 | 0.0017 | 1.08 |
| 21 | 10.43 | 0.0578 | 0.1794 | 0.3776 | 0.0030 | 0.872 |
| 22 | 10.97 | 0.0281 | 0.0959 | 0.2087 | 0.0032 | 1.61 |
| 23 | 11.49 | 0.0423 | 0.1341 | 0.2809 | 0.0032 | 1.16 |
| 24 | 12.13 | 0.0583 | 0.1677 | 0.3513 | 0.0028 | 0.934 |
| 25 | 12.98 | 0.0784 | 0.2042 | 0.4182 | 0.0023 | 0.771 |
| 26 | 13.23 | 0.0437 | 0.1233 | 0.2673 | 0.0023 | 1.27 |
| 27 | 13.83 | 0.0766 | 0.2038 | 0.4273 | 0.0019 | 0.774 |
| 28 | 14.00 | 0.0698 | 0.2133 | 0.4802 | 0.0394 | 0.630 |
| 29 | 14.46 | 0.0561 | 0.1414 | 0.2905 | 0.0026 | 1.11 |
| 30 | 14.90 | 0.0620 | 0.1581 | 0.3293 | 0.0003 | 1.00 |
| 31 | 16.20 | 0.0774 | 0.1985 | 0.4113 | 0.0046 | 0.784 |
| 32 | 16.33 | 0.0688 | 0.1989 | 0.4196 | 0.0014 | 0.795 |
| 33 | 18.08 | 0.1763 | 0.4541 | 0.9291 | 0.0014 | 0.349 |
| 34 | 19.05 | 0.0827 | 0.2312 | 0.4752 | 0.0006 | 0.687 |
| 35 | 20.33 | 0.1217 | 0.2529 | 0.4895 | 0.0109 | 0.603 |
| 36 | 20.75 | 0.1039 | 0.2040 | 0.3857 | 0.0036 | 0.767 |
| 37 | 21.17 | 0.1945 | 0.4146 | 0.7974 | 0.0007 | 0.383 |
| 38 | 21.36 | 0.1325 | 0.2636 | 0.5003 | 0.0022 | 0.599 |
| 39 | 22.44 | 0.1019 | 0.2005 | 0.3821 | 0.0024 | 0.785 |
| 40 | 22.90 | 0.1296 | 0.2310 | 0.4228 | 0.0059 | 0.672 |
| 41 | 23.52 | 0.1767 | 0.3368 | 0.6320 | 0.0017 | 0.470 |
| 42 | 23.80 | 0.1431 | 0.2656 | 0.4912 | 0.0003 | 0.599 |
| 43 | 24.60 | 0.1566 | 0.2934 | 0.5445 | 0.0043 | 0.535 |
| 44 | 25.05 | 0.1256 | 0.2148 | 0.3868 | 0.0023 | 0.733 |
| 45 | 25.98 | 0.1395 | 0.2272 | 0.4006 | 0.0159 | 0.655 |
| 46 | 27.60 | 0.1914 | 0.2917 | 0.4992 | 0.0100 | 0.528 |
| 47 | 28.55 | 0.2474 | 0.3589 | 0.6043 | 0.0098 | 0.432 |
| 48 | 28.92 | 0.1552 | 0.2327 | 0.3949 | 0.0005 | 0.683 |

Over the whole mesh at 300 K, with the branches numbered by frequency and the means weighted by heat capacity:

| Branch | Mean THz | Heat capacity (kJ/(m³ K)) | Mean speed (km/s) | Mean width (THz) | Particle conductivity (mW/(m K)) |
| --- | --- | --- | --- | --- | --- |
| 1 | 1.73 | 64.6 | 1.767 | 0.0145 | 1956.7 |
| 2 | 2.15 | 64.4 | 1.782 | 0.0152 | 1593.4 |
| 3 | 2.65 | 64.1 | 1.736 | 0.0218 | 1248.4 |
| 4 | 3.14 | 63.9 | 1.219 | 0.0270 | 238.3 |
| 5 | 3.56 | 63.5 | 1.225 | 0.0326 | 200.6 |
| 6 | 4.01 | 63.0 | 1.004 | 0.0394 | 113.9 |
| 7 | 4.38 | 62.6 | 0.897 | 0.0464 | 75.5 |
| 8 | 4.75 | 62.2 | 0.700 | 0.0498 | 41.4 |
| 9 | 5.06 | 61.8 | 0.638 | 0.0519 | 31.4 |
| 10 | 5.44 | 61.3 | 0.730 | 0.0708 | 32.2 |
| 11 | 6.22 | 60.1 | 0.586 | 0.0944 | 13.6 |
| 12 | 6.64 | 59.4 | 0.745 | 0.0930 | 22.9 |
| 13 | 6.99 | 58.8 | 0.562 | 0.0922 | 14.2 |
| 14 | 7.47 | 58.0 | 0.425 | 0.0838 | 8.3 |
| 15 | 7.81 | 57.4 | 0.505 | 0.0823 | 11.7 |
| 16 | 8.03 | 57.0 | 0.448 | 0.0837 | 8.8 |
| 17 | 8.42 | 56.2 | 0.470 | 0.1140 | 7.1 |
| 18 | 9.05 | 54.9 | 0.671 | 0.1111 | 15.0 |
| 19 | 9.46 | 54.1 | 0.670 | 0.1291 | 11.5 |
| 20 | 9.92 | 53.1 | 0.770 | 0.1471 | 14.2 |
| 21 | 10.34 | 52.2 | 0.975 | 0.1525 | 23.6 |
| 22 | 10.93 | 50.9 | 0.694 | 0.1340 | 12.0 |
| 23 | 11.41 | 49.8 | 0.822 | 0.1514 | 15.5 |
| 24 | 11.97 | 48.5 | 0.718 | 0.1497 | 11.4 |
| 25 | 12.63 | 46.9 | 0.738 | 0.1567 | 10.8 |
| 26 | 12.99 | 46.1 | 0.747 | 0.1354 | 13.0 |
| 27 | 13.65 | 44.5 | 0.674 | 0.2103 | 5.9 |
| 28 | 14.02 | 43.6 | 0.503 | 0.2701 | 3.3 |
| 29 | 14.62 | 42.1 | 0.670 | 0.1985 | 6.4 |
| 30 | 15.49 | 40.0 | 1.273 | 0.1807 | 22.4 |
| 31 | 16.43 | 37.8 | 0.820 | 0.2270 | 6.6 |
| 32 | 16.98 | 36.5 | 0.996 | 0.2465 | 8.7 |
| 33 | 18.42 | 33.1 | 0.678 | 0.3977 | 2.6 |
| 34 | 19.49 | 30.7 | 0.870 | 0.2651 | 6.4 |
| 35 | 20.45 | 28.6 | 0.654 | 0.2770 | 3.0 |
| 36 | 20.95 | 27.6 | 0.575 | 0.2363 | 2.9 |
| 37 | 21.37 | 26.7 | 0.536 | 0.3123 | 2.3 |
| 38 | 21.91 | 25.6 | 0.928 | 0.2729 | 6.0 |
| 39 | 22.53 | 24.4 | 0.628 | 0.2482 | 2.6 |
| 40 | 22.92 | 23.6 | 0.690 | 0.2378 | 3.3 |
| 41 | 23.45 | 22.6 | 0.839 | 0.2486 | 4.1 |
| 42 | 24.25 | 21.1 | 1.025 | 0.2868 | 4.8 |
| 43 | 24.80 | 20.2 | 0.745 | 0.2979 | 2.8 |
| 44 | 25.86 | 18.4 | 1.183 | 0.2360 | 8.7 |
| 45 | 27.00 | 16.6 | 1.503 | 0.3191 | 10.3 |
| 46 | 27.81 | 15.5 | 0.703 | 0.3423 | 1.9 |
| 47 | 28.62 | 14.3 | 0.805 | 0.3203 | 1.9 |
| 48 | 29.58 | 13.1 | 1.452 | 0.2985 | 7.7 |

The heat capacity comes to 2.10 MJ/(m³ K), and the last column to 5.87 W/(m K). The mean mode moves at 0.86 km/s and has a width of 0.13 THz, against a mean spacing between branches of 30.78/48 = 0.64 THz. Weighted by the particle conductivity, the median speed is 2.84 km/s, the median lifetime 18 ps and the median mean free path 51 nm.

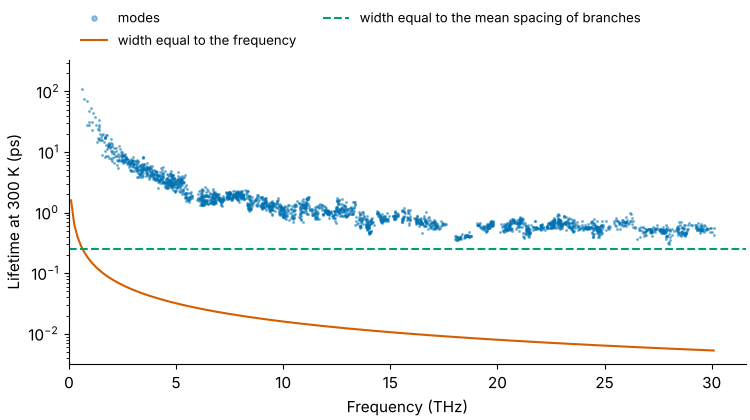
The lifetimes at 300 K of 2,500 modes of S1, picked at random from the mesh's distinct wave vectors. Modes below the dashed line overlap their neighbours, as do some above it where branches crowd. Below the solid line a mode would hardly oscillate, and none of those drawn lies there.

### The conductivity

Conductivities are in W/(m K). x, y and z are the Cartesian axes in which the conventional cell's unit vectors are a = (1.000, 0.000, 0.000), b = (0.294, 0.956, 0.000), c = (0.206, 0.366, 0.907).

| T (K) | xx | yy | zz | yz | xz | xy | Mean as particles | Mean between branches | Mean in total | Width ÷ frequency, capped at 100%, mean by heat capacity |
| --- | --- | --- | --- | --- | --- | --- | --- | --- | --- | --- |
| 50 | 81.200 | 70.361 | 46.236 | 1.762 | −14.091 | −7.165 | 65.929 | 0.003 | 65.932 | 0.1% |
| 100 | 29.685 | 23.671 | 15.982 | 0.762 | −4.636 | −2.147 | 23.093 | 0.019 | 23.113 | 0.3% |
| 150 | 17.401 | 13.680 | 9.265 | 0.453 | −2.618 | −1.215 | 13.397 | 0.051 | 13.449 | 0.5% |
| 200 | 12.275 | 9.616 | 6.516 | 0.324 | −1.806 | −0.839 | 9.377 | 0.093 | 9.469 | 0.7% |
| 300 | 7.838 | 6.137 | 4.182 | 0.220 | −1.116 | −0.508 | 5.869 | 0.183 | 6.053 | 1.2% |
| 400 | 5.886 | 4.612 | 3.179 | 0.178 | −0.818 | −0.360 | 4.294 | 0.265 | 4.559 | 1.6% |
| 500 | 4.798 | 3.760 | 2.629 | 0.157 | −0.654 | −0.278 | 3.397 | 0.332 | 3.729 | 2.0% |
| 600 | 4.105 | 3.216 | 2.284 | 0.144 | −0.550 | −0.227 | 2.815 | 0.387 | 3.202 | 2.4% |
| 750 | 3.437 | 2.690 | 1.956 | 0.132 | −0.451 | −0.179 | 2.242 | 0.452 | 2.694 | 3.1% |
| 900 | 3.006 | 2.349 | 1.749 | 0.125 | −0.387 | −0.149 | 1.865 | 0.503 | 2.368 | 3.7% |

At 300 K the principal values are 3.87, 6.00 and 8.29, and the terms between branches give 3% of the mean. From 300 to 600 K the mean goes as T to the power −0.92, where particles with a classical heat capacity would give −1. The value at 50 K hangs on few modes, and is the least sure.

With the heat capacity C, the mean conductivity gives the diffusivity κ/C, which sets how fast a change of temperature spreads, and the effusivity √(κC), which sets how much heat a surface takes up.

| T (K) | κ (W/(m K)) | C (MJ/(m³ K)) | Diffusivity (mm²/s) | Effusivity (W √s/(m² K)) |
| --- | --- | --- | --- | --- |
| 100 | 23.1 | 0.786 | 29.4 | 4260 |
| 300 | 6.05 | 2.10 | 2.88 | 3570 |
| 600 | 3.20 | 2.77 | 1.16 | 2980 |

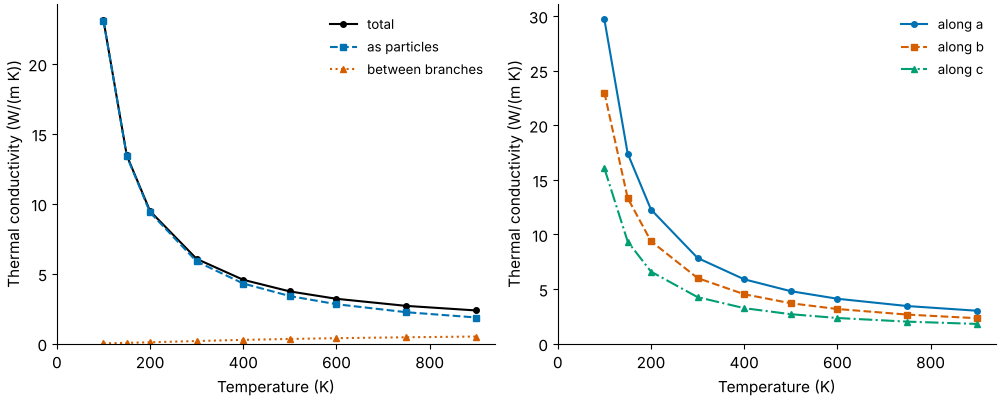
The lattice's thermal conductivity of S1, from the first run (on a mesh, with Lorentzian lines), as the mean over directions with its two parts (left), and in total along the conventional cell's axes (right).

### Which phonons carry it

| Frequency (THz) | Particle conductivity at 300 K (mW/(m K)) |
| --- | --- |
| 0.00 to 1.53 | 2909.2 |
| 1.53 to 3.06 | 1996.9 |
| 3.06 to 4.59 | 514.0 |
| 4.59 to 6.11 | 114.2 |
| 6.11 to 7.64 | 56.6 |
| 7.64 to 9.17 | 40.5 |
| 9.17 to 10.70 | 50.7 |
| 10.70 to 12.23 | 39.3 |
| 12.23 to 13.76 | 28.5 |
| 13.76 to 15.29 | 18.9 |
| 15.29 to 16.81 | 23.2 |
| 16.81 to 18.34 | 7.3 |
| 18.34 to 19.87 | 7.9 |
| 19.87 to 21.40 | 7.7 |
| 21.40 to 22.93 | 10.2 |
| 22.93 to 24.46 | 10.2 |
| 24.46 to 25.99 | 10.5 |
| 25.99 to 27.51 | 11.8 |
| 27.51 to 29.04 | 4.2 |
| 29.04 to 30.57 | 7.5 |

| Mean free path up to (nm) | Share of the particle conductivity |
| --- | --- |
| 0.48 | 0.4% |
| 0.96 | 2.1% |
| 1.9 | 5.3% |
| 3.9 | 8.2% |
| 7.7 | 13.1% |
| 15 | 24.0% |
| 31 | 36.8% |
| 62 | 53.5% |
| 124 | 67.9% |
| 247 | 86.7% |

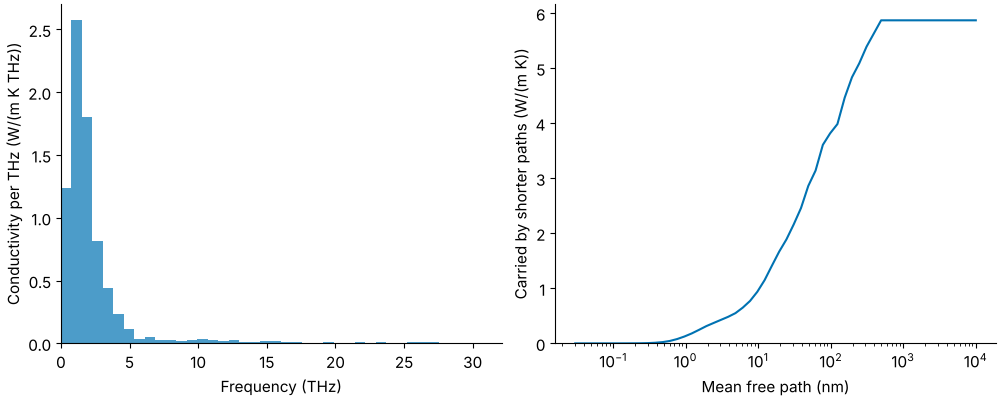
Which phonons of S1 carry the particle part of the conductivity at 300 K, by frequency (left) and accumulated over mean free path (right). Half of it comes from under 1.5 THz, and half from paths shorter than 51 nm.

Walls a distance L apart add a rate of about v/L to each mode. This is the mean conductivity with them, taking the terms between branches as unchanged, beside that of an isotopically pure crystal.

| T (K) | Large crystal | L = 10 nm | L = 30 nm | L = 100 nm | L = 1,000 nm | No isotopes |
| --- | --- | --- | --- | --- | --- | --- |
| 100 | 23.1 | 1.76 | 3.81 | 7.57 | 17.0 | 24.3 |
| 300 | 6.05 | 1.68 | 2.64 | 3.86 | 5.56 | 6.12 |
| 600 | 3.20 | 1.47 | 1.98 | 2.52 | 3.08 | 3.22 |

### Convergence

At 300 K, as means over directions in W/(m K):

| Run | Wave vectors | Range of the constants (Å) | As particles | Between branches | Total |
| --- | --- | --- | --- | --- | --- |
| Main | 420 | 4.97 | 5.869 | 0.183 | 6.053 |
| Coarser mesh | 200 | 4.97 | 5.372 | 0.184 | 5.556 |
| Coarser mesh and shorter range | 200 | 4.08 | 6.060 | 0.181 | 6.241 |

The bar below also uses the test against r²SCAN+rVV10 that was made for the thermal expansion, in which the potential's harmonic forces were 1.01 times DFT's, and its anharmonic ones 0.97 times.

The runs' differences give an error bar on the mean at 300 K. Where the finer mesh gives more, what a mesh misses is taken to go as its spacing. The particle part goes as the harmonic constants to the power 3.5, over the square of the cubic ones, and the coherence roughly as the root of the harmonic ones. Scaling each set to match DFT's forces gives the last two rows.

| Source | Arithmetic | Change (W/(m K)) |
| --- | --- | --- |
| Mesh, carried on to an endless one | (6.053 − 5.556)/(∛(420/200) − 1) | 1.771 |
| Range of the constants | 6.241 − 5.556 | 0.685 |
| The potential against DFT, in the particle part | 5.869 × (0.97²/1.01^3.5 − 1) | −0.536 |
| The potential against DFT, in the coherence | 0.183 × (1/√1.01 − 1) | −0.001 |

The root of the sum of their squares is 1.973 W/(m K).

A finite mesh misses the longest sound waves, and relaxation times treat collisions that keep the crystal momentum as if they resisted the flow. Both tend to make the value too low, and leaving out four-phonon scattering and defects makes it too high.

## The polymorph's values

At 300 K the mean is 6.1 ± 2.0 W/(m K). That bar is the mean's alone, and covers the mesh and the range of the third-order constants, and the potential's difference from DFT. It doesn't cover the harmonic supercell's size, four-phonon scattering, the shift of frequencies with temperature or defects, which may matter more.

At 300 K S1 conducts 7.84, 6.00 and 4.25 W/(m K) along its conventional axes a, b and c. Half of its particle part comes from mean free paths under 51 nm, and grains of 30 nm would bring the mean down to 2.64 W/(m K).

No separate long-range electric term is added to the phonons, so the splitting of longitudinal from transverse optical modes is missing at Γ and rough near it. The values are for a perfect crystal, and assume that the phase survives at each temperature.


